# Phonon polaritons: Rb9Ca5Sn4H27, polymorph S10

The nominal charges in Rb9Ca5Sn4H27 are Rb +1, Ca +2, Sn +2 and H -1.

The modes are from r²SCAN+rVV10, and the response to a field from r²SCAN, in our DFT code.

Light and a polar vibration of the same frequency mix into a phonon polariton. Its wave vector is k = 2πν√ε(ν), where ε(ν) is ε∞ plus each mode's S/(ν₀² − ν²). The strengths S follow from the Born charges and the modes, and are printed in the log of the infrared spectrum.

With ε∞ of 3.177, 3.916 and 3.332 along x, y and z, and without damping, these give the following. A dash marks a negative permittivity, at which no wave travels. Only the diagonal is used, which is approximate in a crystal of this low symmetry.

| cm⁻¹ | ε xx | ε yy | ε zz | k/2π along x, y, z's fields (cm⁻¹) |
| --- | --- | --- | --- | --- |
| 65.4 | 10.38 | 7.90 | 6.99 | 211 184 173 |
| 130.4 | 4.61 | 5.56 | 2.63 | 280 308 211 |
| 195.4 | 11.43 | 6.95 | 7.67 | 661 515 541 |
| 260.4 | 6.31 | 7.08 | 5.20 | 654 693 594 |
| 325.4 | 24.58 | 10.09 | 8.23 | 1613 1034 934 |
| 390.4 | 4.18 | 10.12 | 5.73 | 798 1242 935 |
| 455.4 | 16.78 | 20.98 | 6.99 | 1866 2086 1204 |
| 520.4 | 6.47 | 9.80 | 6.06 | 1324 1629 1281 |
| 585.4 | 41.95 | 3.37 | 7.34 | 3791 1075 1587 |
| 650.4 | 1.69 | -7.48 | 9.24 | 846 – 1977 |
| 715.4 | 0.76 | 0.63 | -10.48 | 623 567 – |
| 780.4 | 1.88 | 2.43 | 2.65 | 1069 1216 1270 |
| 845.4 | 1.08 | -6.18 | 3.45 | 880 – 1571 |
| 910.4 | 0.78 | -1.91 | -21.20 | 802 – – |
| 975.4 | 7.91 | 22.86 | -1.10 | 2743 4664 – |
| 1040.4 | 2.32 | -0.17 | 0.56 | 1586 – 780 |
| 1105.4 | 3.86 | 2.69 | 2.22 | 2172 1812 1647 |
| 1170.4 | 2.44 | 3.18 | 2.49 | 1827 2088 1847 |
| 1235.4 | 2.28 | 2.60 | 3.38 | 1864 1993 2271 |
| 1300.4 | 2.72 | 3.00 | 2.52 | 2147 2251 2062 |
| 1365.4 | 3.00 | 3.17 | 2.97 | 2365 2430 2353 |
| 1430.4 | 3.39 | 3.29 | 3.53 | 2633 2595 2688 |
| 1495.4 | 8.88 | 3.37 | -0.98 | 4457 2744 – |
| 1560.4 | 2.44 | 3.32 | -4.52 | 2437 2842 – |
| 1625.4 | 0.89 | 2.95 | 0.26 | 1533 2792 832 |
| 1690.4 | 2.15 | 3.42 | 2.32 | 2478 3127 2576 |
| 1755.4 | 2.43 | 3.49 | 2.57 | 2736 3279 2816 |
| 1820.4 | 2.57 | 3.53 | 2.70 | 2919 3421 2994 |
| 1885.4 | 2.66 | 3.57 | 2.79 | 3077 3561 3150 |
| 1950.4 | 2.73 | 3.60 | 2.86 | 3222 3699 3296 |
| 2015.4 | 2.78 | 3.62 | 2.91 | 3360 3835 3436 |
| 2080.4 | 2.82 | 3.64 | 2.95 | 3493 3971 3572 |
| 2145.4 | 2.85 | 3.66 | 2.98 | 3623 4106 3704 |
| 2210.4 | 2.88 | 3.68 | 3.01 | 3750 4240 3835 |
| 2275.4 | 2.90 | 3.69 | 3.03 | 3877 4374 3964 |
| 2340.4 | 2.92 | 3.71 | 3.06 | 4001 4507 4092 |
| 2405.4 | 2.94 | 3.72 | 3.08 | 4125 4640 4219 |
| 2470.4 | 2.96 | 3.73 | 3.09 | 4248 4772 4344 |
| 2535.4 | 2.97 | 3.74 | 3.11 | 4370 4905 4470 |
| 2600.4 | 2.98 | 3.75 | 3.12 | 4492 5037 4594 |
| 2665.4 | 2.99 | 3.76 | 3.13 | 4613 5169 4719 |
| 2730.4 | 3.01 | 3.77 | 3.15 | 4733 5300 4842 |
| 2795.4 | 3.01 | 3.78 | 3.16 | 4854 5432 4966 |
| 2860.4 | 3.02 | 3.78 | 3.16 | 4973 5563 5089 |
| 2925.4 | 3.03 | 3.79 | 3.17 | 5093 5694 5211 |
| 2990.4 | 3.04 | 3.79 | 3.18 | 5213 5825 5334 |
| 3055.4 | 3.05 | 3.80 | 3.19 | 5332 5956 5456 |
| 3120.4 | 3.05 | 3.81 | 3.20 | 5451 6087 5578 |
| 3185.4 | 3.06 | 3.81 | 3.20 | 5570 6218 5700 |
| 3250.4 | 3.06 | 3.81 | 3.21 | 5688 6349 5821 |
| 3315.4 | 3.07 | 3.82 | 3.21 | 5807 6479 5943 |
| 3380.4 | 3.07 | 3.82 | 3.22 | 5925 6610 6064 |
| 3445.4 | 3.08 | 3.83 | 3.22 | 6043 6740 6185 |
| 3510.4 | 3.08 | 3.83 | 3.23 | 6161 6870 6307 |
| 3575.4 | 3.08 | 3.83 | 3.23 | 6279 7001 6428 |
| 3640.4 | 3.09 | 3.84 | 3.24 | 6397 7131 6548 |
| 3705.4 | 3.09 | 3.84 | 3.24 | 6515 7261 6669 |
| 3770.4 | 3.09 | 3.84 | 3.24 | 6633 7392 6790 |
| 3835.4 | 3.10 | 3.85 | 3.25 | 6750 7522 6911 |
| 3900.4 | 3.10 | 3.85 | 3.25 | 6868 7653 7032 |
| 3965.4 | 3.10 | 3.85 | 3.25 | 6986 7783 7153 |
| 4030.4 | 3.11 | 3.86 | 3.26 | 7103 7915 7274 |
| 4095.4 | 3.11 | 3.86 | 3.26 | 7221 8048 7397 |
| 4160.4 | 3.11 | 3.87 | 3.27 | 7340 8189 7524 |
| 4225.4 | 3.13 | 3.77 | 3.25 | 7475 8209 7621 |
| 4290.4 | 3.11 | 3.84 | 3.25 | 7568 8412 7739 |
| 4355.4 | 3.12 | 3.85 | 3.26 | 7687 8549 7865 |
| 4420.4 | 3.12 | 3.86 | 3.26 | 7805 8681 7987 |
| 4485.4 | 3.12 | 3.86 | 3.27 | 7922 8812 8108 |
| 4550.4 | 3.12 | 3.86 | 3.27 | 8039 8942 8228 |
| 4615.4 | 3.12 | 3.86 | 3.27 | 8156 9073 8348 |
| 4680.4 | 3.12 | 3.87 | 3.27 | 8273 9202 8468 |
| 4745.4 | 3.13 | 3.87 | 3.28 | 8390 9332 8588 |
| 4810.4 | 3.13 | 3.87 | 3.28 | 8507 9462 8708 |
| 4875.4 | 3.13 | 3.87 | 3.28 | 8624 9591 8828 |
| 4940.4 | 3.13 | 3.87 | 3.28 | 8741 9721 8948 |
| 5005.4 | 3.13 | 3.87 | 3.28 | 8858 9850 9068 |
| 5070.4 | 3.13 | 3.87 | 3.28 | 8975 9980 9187 |
| 5135.4 | 3.13 | 3.88 | 3.28 | 9091 10109 9307 |
| 5200.4 | 3.14 | 3.88 | 3.29 | 9208 10239 9427 |
| 5265.4 | 3.14 | 3.88 | 3.29 | 9325 10368 9546 |

Where some of the whole tensor's principal values are negative and others positive the crystal is hyperbolic, and guides light on cones. These are the ranges over which the number of negative values stays the same, leaving out those narrower than 3 cm⁻¹:

| From (cm⁻¹) | To (cm⁻¹) | Signs |
| --- | --- | --- |
| 370 | 380 | one principal value negative |
| 458 | 462 | one principal value negative |
| 464 | 479 | one principal value negative |
| 493 | 497 | one principal value negative |
| 512 | 515 | one principal value negative |
| 565 | 569 | one principal value negative |
| 576 | 581 | one principal value negative |
| 583 | 598 | one principal value negative |
| 599 | 606 | two negative |
| 607 | 613 | one principal value negative |
| 620 | 623 | one principal value negative |
| 630 | 635 | one principal value negative |
| 639 | 685 | one principal value negative |
| 688 | 696 | one principal value negative |
| 697 | 701 | two negative |
| 702 | 713 | one principal value negative |
| 717 | 731 | one principal value negative |
| 758 | 771 | one principal value negative |
| 775 | 780 | one principal value negative |
| 793 | 798 | one principal value negative |
| 807 | 814 | one principal value negative |
| 820 | 838 | one principal value negative |
| 841 | 863 | one principal value negative |
| 864 | 871 | two negative |
| 872 | 880 | one principal value negative |
| 882 | 902 | one principal value negative |
| 909 | 921 | one principal value negative |
| 923 | 930 | one principal value negative |
| 948 | 953 | one principal value negative |
| 956 | 975 | one principal value negative |
| 976 | 980 | two negative |
| 981 | 993 | one principal value negative |
| 1013 | 1018 | one principal value negative |
| 1037 | 1043 | one principal value negative |
| 1123 | 1128 | one principal value negative |
| 1208 | 1214 | one principal value negative |
| 1252 | 1256 | one principal value negative |
| 1489 | 1498 | one principal value negative |
| 1500 | 1504 | one principal value negative |
| 1521 | 1524 | one principal value negative |
| 1558 | 1567 | one principal value negative |
| 1581 | 1585 | one principal value negative |
| 1590 | 1604 | one principal value negative |
| 1619 | 1627 | one principal value negative |

A flat face binds a surface polariton near where ε rises through −1, and a small sphere resonates where it rises through −2. Taking each axis as if it were isotropic, and leaving out crossings that lie within 1 cm⁻¹ of a mode with strength along that axis:

| Axis | ε = −1 (cm⁻¹) | ε = −2 (cm⁻¹) |
| --- | --- | --- |
| x | 78, 115, 206, 328, 379, 427, 451, 461, 466, 495, 513, 572, 580, 608, 619, 635, 692, 701, 747, 777, 790, 796, 828, 841, 870, 893, 923, 1014, 1120, 1126, 1210, 1503, 1552, 1584, 1599, 1619 | 115, 206, 328, 378, 427, 451, 461, 466, 494, 572, 580, 605, 618, 633, 691, 700, 747, 761, 777, 790, 795, 826, 840, 868, 891, 1014, 1120, 1125, 1209, 1503, 1552, 1584, 1596, 1619 |
| y | 423, 465, 479, 494, 513, 531, 538, 572, 580, 584, 606, 619, 672, 687, 704, 777, 808, 822, 852, 874, 882, 911, 979, 1039, 1210 | 115, 423, 465, 478, 493, 513, 530, 538, 572, 580, 583, 606, 619, 667, 702, 776, 808, 822, 850, 871, 881, 910, 978, 1039, 1209 |
| z | 122, 489, 571, 600, 689, 710, 725, 765, 774, 790, 810, 822, 841, 872, 882, 888, 917, 928, 951, 980, 1015, 1037, 1123, 1255, 1495, 1523, 1563, 1622 | 121, 571, 600, 689, 710, 723, 765, 773, 790, 809, 821, 841, 871, 881, 888, 916, 927, 951, 972, 1014, 1254, 1494, 1522, 1562, 1621 |

With a break of under 0.5 cm⁻¹ taken as none, the widest band in which ε is under −1 is 586.2–608.4 cm⁻¹ along x, 636.0–672.1 cm⁻¹ along y and 954.8–980.2 cm⁻¹ along z. Such a band can end within 1 cm⁻¹ of a mode, and so at a crossing that the table leaves out.

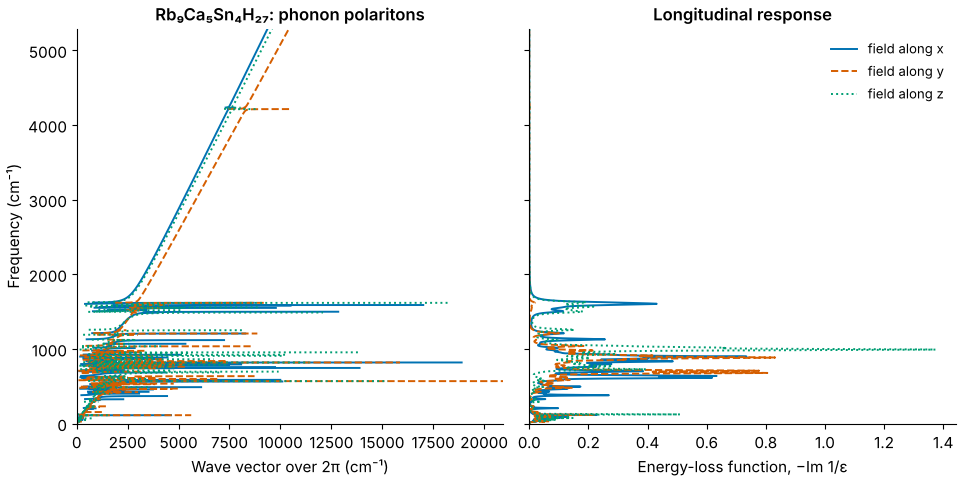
Left: the dispersion of light in polymorph S10 of Rb9Ca5Sn4H27, without damping, for a field along each Cartesian axis. No wave travels where a curve is missing. Right: the energy-loss function with the assumed widths, which peaks at the longitudinal frequencies.

The widest ranges over which it is hyperbolic without a break, on a grid with steps of 0.88 cm⁻¹, are 630–731, 820–902 and 956–993 cm⁻¹.
